# The vibrations of ErAs3O9

The nominal charges in ErAs3O9 are Er +3, As +5 and O -2. These are the harmonic vibrations of its low states, in a learned interatomic potential.

## S1, at 0.0 meV/atom

Harmonic phonons, in a supercell of 104 atoms: the mean frequency is 13.54 THz and the highest 24.41 THz.
This small supercell only interpolates most wave vectors, so imaginary modes in it are weak evidence of instability. They came out at q = (0.5, 0.5, 0.5), 1.32i THz.
On the mesh, 0.2% of the modes came out below 0.3i THz. Imaginary modes count as real in what follows.
The zero-point energy is 84.0 meV/atom. The vibrational free energy is 62.6 meV/atom at 300 K and -114.8 at 900 K, with entropies of 1.87 and 4.64 k per atom.

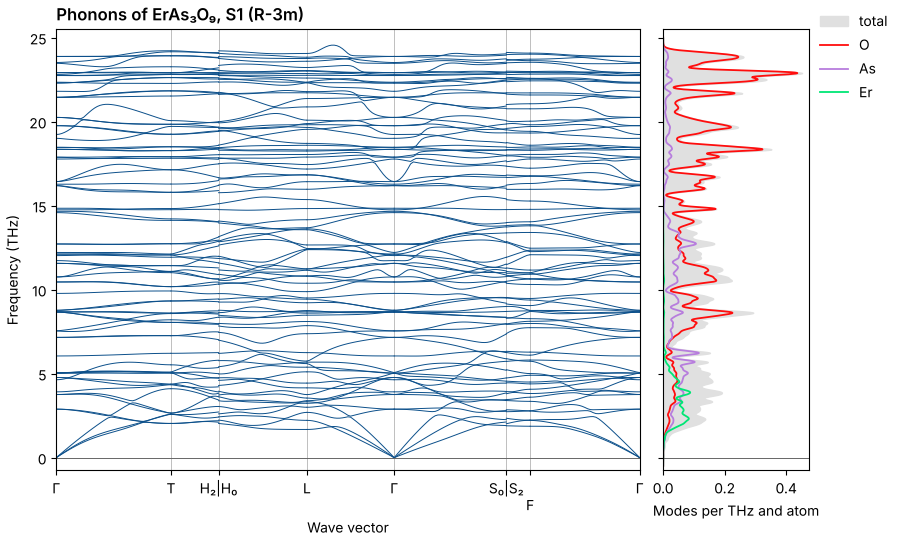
The phonon dispersion of S1, the lowest state, and its density of states by element, from finite displacements in a supercell of 832 atoms in the learned potential, with no splitting of longitudinal and transverse optical modes at Γ. No branch is imaginary. The search's smaller supercell had given 1.32i THz at q = (0.5, 0.5, 0.5), which this one doesn't bear out. The top tenth of the frequency range, which ends near 24.5 THz, is 93% O by kinetic energy, and the lowest 15% of the modes are 44% Er, 34% As and 22% O.

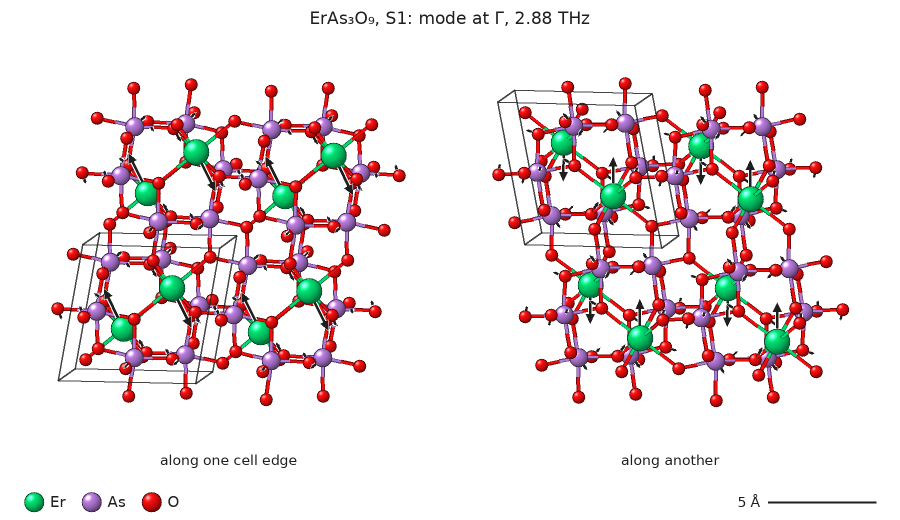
The lowest optical mode at Γ, in S1: 2.88 THz (96 cm⁻¹). By kinetic energy it is 88% Er. The arrows give the atoms' displacements, much enlarged and seen along two edges of the cell. Those under 15% of the largest are left out.

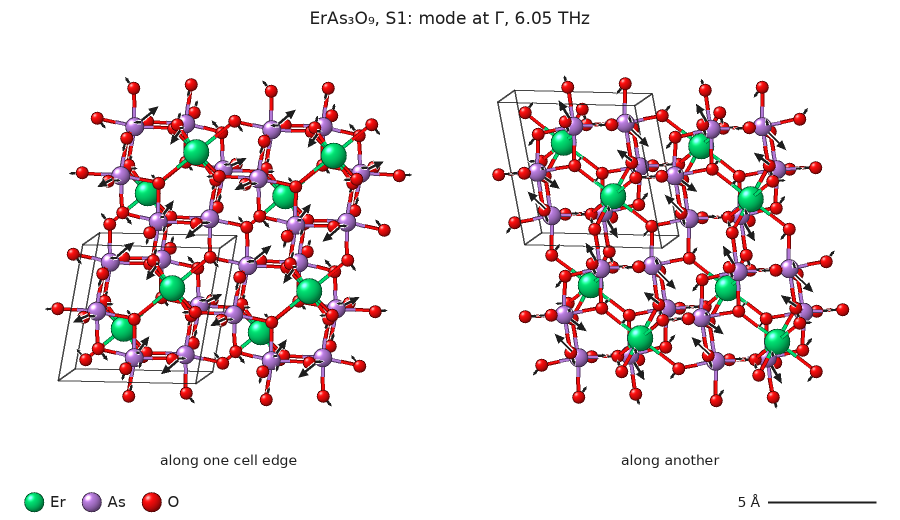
The mode at Γ in which As carries most of the motion, in S1: 6.05 THz (202 cm⁻¹). By kinetic energy it is 96% As. The arrows give the atoms' displacements, much enlarged and seen along two edges of the cell. Those under 15% of the largest are left out.

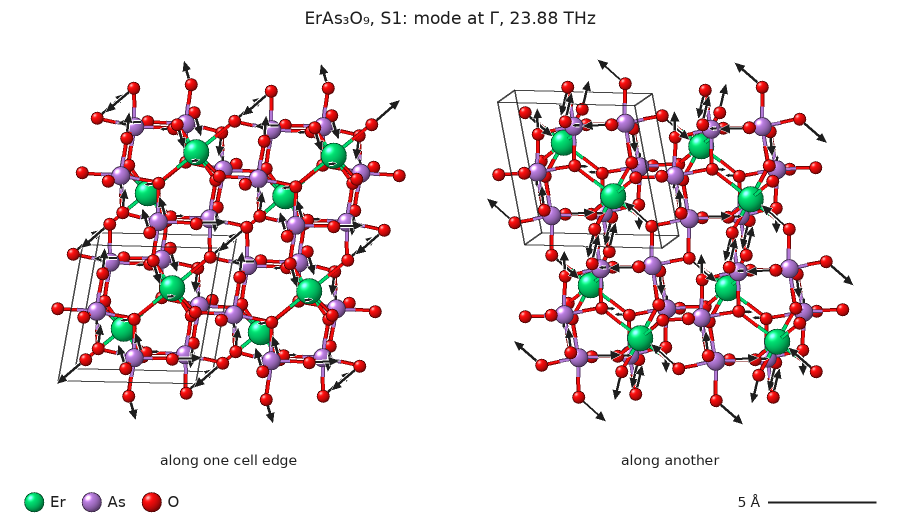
The highest mode at Γ, in S1: 23.88 THz (797 cm⁻¹). By kinetic energy it is 94% O. The arrows give the atoms' displacements, much enlarged and seen along two edges of the cell. Those under 15% of the largest are left out.

## S2, at +0.3 meV/atom

Harmonic phonons, in a supercell of 78 atoms: the mean frequency is 13.53 THz and the highest 24.33 THz.
This small supercell only interpolates most wave vectors, so imaginary modes in it are weak evidence of instability. They came out at q = (0.5, 0, 0), 1.20i THz.
On the mesh, 0.2% of the modes came out below 0.3i THz. Imaginary modes count as real in what follows.
The zero-point energy is 84.0 meV/atom. The vibrational free energy is 62.3 meV/atom at 300 K and -115.8 at 900 K, with entropies of 1.88 and 4.66 k per atom.

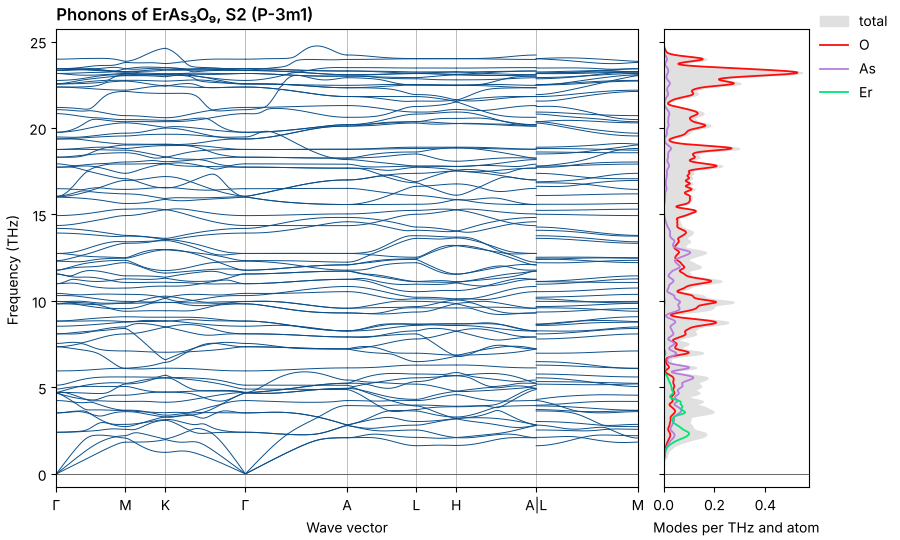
The phonon dispersion of S2, at +0.3 meV/atom, and its density of states by element, from finite displacements in a supercell of 832 atoms in the learned potential, with no splitting of longitudinal and transverse optical modes at Γ. No branch is imaginary. The search's smaller supercell had given 1.20i THz at q = (0.5, 0, 0), which this one doesn't bear out. The top tenth of the frequency range, which ends near 24.8 THz, is 94% O by kinetic energy, and the lowest 15% of the modes are 44% Er, 34% As and 22% O.

## S3, at +1.1 meV/atom

Harmonic phonons, in a supercell of 156 atoms: the mean frequency is 13.57 THz and the highest 24.46 THz.
At the few wave vectors tested for instability, no mode lies below 0.3i THz.
The zero-point energy is 84.2 meV/atom. The vibrational free energy is 63.5 meV/atom at 300 K and -112.2 at 900 K, with entropies of 1.83 and 4.61 k per atom.

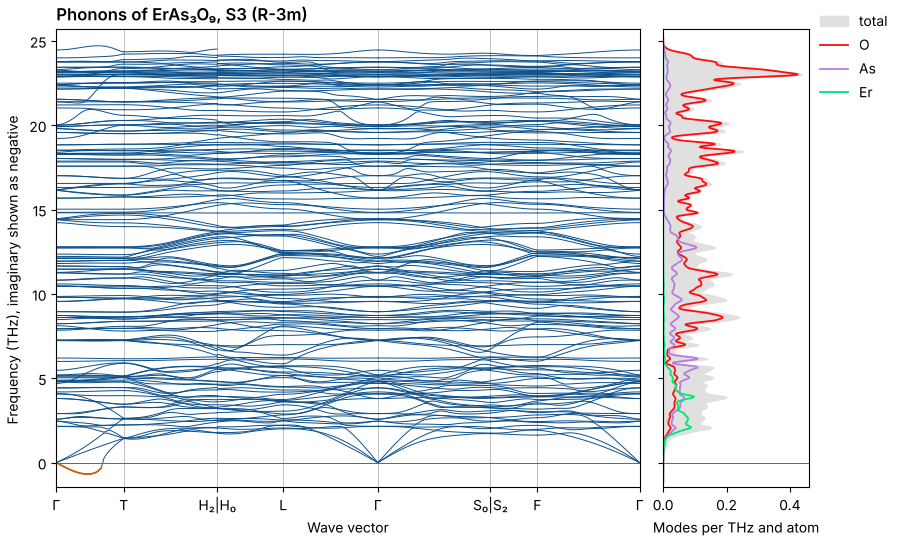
The phonon dispersion of S3, at +1.1 meV/atom, and its density of states by element, from finite displacements in a supercell of 832 atoms in the learned potential, with no splitting of longitudinal and transverse optical modes at Γ. A branch dips to 0.68i THz, but only where it is interpolated: at the wave vectors that the supercell holds, none is imaginary. The top tenth of the frequency range, which ends near 24.7 THz, is 94% O by kinetic energy, and the lowest 15% of the modes are 44% Er, 34% As and 22% O.
